# Adsorption of small molecules: ZrTa2In3F23, polymorph F2

The nominal charges in ZrTa2In3F23 are Zr +4, Ta +5, In +3 and F -1.

## Set-up

The slabs are cut from polymorph F2, in its state F2-1, as DFT relaxed it. Its indices are those of the surface energies.

The adsorption energy is E = E_both − E_slab − E_molecule, which is negative where the molecule binds. It bears on how the crystal takes to air, and on its use as a sensor or a catalyst.

The face is (001), on its best cut. It is the upper side of the (001) slab, whose other side differs and isn't searched. It is in a slab of 116 atoms whose surface cell is 10.49 by 9.76 Å at 87.0°, with one molecule in it. The sites are searched in PET-MAD, an open machine-learned potential trained on r²SCAN, with the D3 dispersion correction added. In each try the molecule is turned at random, lowered at a random place until it touches, and relaxed together with 34 of the slab's atoms. Those over 4 Å under the top are held. Water is also started split, as OH and H. A molecule counts as split if its own bonds have changed. After each try the molecule is taken away and the face relaxed again. If that lies over 0.05 eV under the clean face, the molecule has also set off a change of the face, and E_slab is the changed face's energy. A try doesn't count if it gains over 6 eV, if it only swaps an H with the slab, or if the molecule or a piece of it ends over 4.5 Å from the slab.

## The search

PET-MAD returned −736.0702 eV for the clean slab, and the following for the molecules alone.

| Molecule | Energy (eV) | Bonds (Å) |
| --- | --- | --- |
| H₂O | −15.3019 | O–H 0.96, O–H 0.96 |
| CO₂ | −24.7570 | C–O 1.16, C–O 1.16 |
| CO | −16.0395 | O–C 1.13 |
| NH₃ | −20.7768 | N–H 1.01, N–H 1.01, N–H 1.01 |

### H₂O

The contacts are the shortest distance from each of the molecule's elements to the slab, and name the molecule's atom first. The height is its mean above the face's outermost atom.

| Started | Ended | Energy (eV) | E_slab (eV) | Adsorption energy (eV) | Its bonds (Å) | Closest contacts (Å) | Height (Å) | Face's largest move (Å) | Counts |
| --- | --- | --- | --- | --- | --- | --- | --- | --- | --- |
| whole | whole | −752.1750 | −736.0702 | −0.803 | O–H 0.97, O–H 0.97 | H–F 2.02, O–Ta 2.23 | −0.10 | 0.66 | yes |
| split | whole | −752.1258 | −736.0702 | −0.754 | O–H 0.97, O–H 0.98 | H–F 1.72, O–Ta 2.24 | −0.34 | 0.75 | yes |
| split | whole | −752.1129 | −736.0702 | −0.741 | O–H 0.96, O–H 0.97 | H–F 1.76, O–Ta 2.27 | −0.07 | 0.85 | yes |
| split | whole | −752.0182 | −736.0702 | −0.646 | O–H 0.96, O–H 0.97 | H–F 1.73, O–Ta 2.28 | −0.30 | 0.56 | yes |
| split | whole | −752.0103 | −736.0702 | −0.638 | O–H 0.97, O–H 0.97 | H–F 1.89, O–Ta 2.24 | 0.03 | 0.66 | yes |
| whole | whole | −751.7910 | −736.0702 | −0.419 | O–H 0.96, O–H 0.96 | H–F 2.09, O–F 2.78 | 1.16 | 0.15 | yes |
| split | whole | −751.7825 | −736.0702 | −0.410 | O–H 0.96, O–H 0.96 | H–F 2.42, O–F 2.77 | 0.65 | 0.18 | yes |
| whole | whole | −751.7710 | −736.0702 | −0.399 | O–H 0.96, O–H 0.96 | H–F 2.04, O–F 2.95 | 1.01 | 0.24 | yes |
| whole | whole | −751.7701 | −736.0702 | −0.398 | O–H 0.96, O–H 0.96 | H–F 2.37, O–F 2.88 | 0.93 | 0.28 | yes |
| split | whole | −751.7633 | −736.0702 | −0.391 | O–H 0.96, O–H 0.96 | H–F 2.31, O–F 2.88 | 1.29 | 0.28 | yes |
| whole | whole | −751.7633 | −736.0702 | −0.391 | O–H 0.96, O–H 0.96 | H–F 2.28, O–F 2.90 | 1.38 | 0.18 | yes |
| whole | whole | −751.7616 | −736.0702 | −0.390 | O–H 0.96, O–H 0.96 | H–F 2.63, O–F 2.74 | 0.43 | 0.26 | yes |
| whole | whole | −751.7449 | −736.0702 | −0.373 | O–H 0.96, O–H 0.96 | H–F 2.27, O–F 2.89 | 1.60 | 0.18 | yes |
| whole | whole | −751.7218 | −736.0702 | −0.350 | O–H 0.96, O–H 0.96 | H–F 2.22, O–F 2.80 | 1.55 | 0.22 | yes |
| split | split | −751.7207 | −736.0702 | −0.349 | O–H 0.96 | H–F 0.93, O–Ta 1.83 | −0.85 | 2.93 | yes |
| whole | whole | −751.6943 | −736.0702 | −0.322 | O–H 0.96, O–H 0.96 | H–F 2.47, O–F 2.86 | 0.80 | 0.16 | yes |
| whole | whole | −751.6619 | −736.0702 | −0.290 | O–H 0.96, O–H 0.96 | H–F 2.41, O–F 2.81 | 1.45 | 0.33 | yes |
| whole | whole | −751.6589 | −736.0702 | −0.287 | O–H 0.96, O–H 0.96 | H–F 2.42, O–F 3.00 | 1.57 | 0.09 | yes |
| whole | whole | −751.6473 | −736.0702 | −0.275 | O–H 0.96, O–H 0.96 | H–F 2.32, O–F 2.78 | 1.42 | 0.32 | yes |
| whole | whole | −751.6154 | −736.0702 | −0.243 | O–H 0.96, O–H 0.96 | H–F 2.45, O–F 2.96 | 2.32 | 0.12 | yes |
| whole | whole | −751.5978 | −736.0702 | −0.226 | O–H 0.96, O–H 0.96 | H–F 2.95, O–F 3.48 | 2.95 | 0.18 | yes |
| split | split | −751.2418 | −736.0702 | 0.130 | O–H 0.97 | H–F 0.95, O–Ta 1.84 | −0.83 | 1.76 | yes |
| split | split | −751.1889 | −736.0702 | 0.183 | O–H 0.96 | H–F 0.96, O–Ta 1.94 | 0.03 | 0.92 | yes |
| split | split | −751.0582 | −736.0702 | 0.314 | O–H 0.97 | H–F 0.97, O–Ta 1.96 | −0.99 | 2.49 | yes, though still falling |
| split | split | −750.9903 | −736.0702 | 0.382 | O–H 0.96 | H–F 0.93, O–In 2.11 | −2.66 | 3.25 | yes |
| split | split | −750.9529 | −736.0702 | 0.419 | O–H 0.96 | H–F 1.00, O–Ta 1.87 | −0.63 | 1.12 | yes |
| split | split | −750.8336 | −736.0702 | 0.538 | O–H 0.96 | H–F 1.03, O–Ta 1.87 | −0.75 | 1.77 | yes, though still falling |
| split | split | −745.2070 | −736.0702 | 6.165 | O–H 0.98 | O–F 1.45, H–Ta 1.73 | 0.16 | 1.18 | yes |

### CO₂

| Started | Ended | Energy (eV) | E_slab (eV) | Adsorption energy (eV) | Its bonds (Å) | Closest contacts (Å) | Height (Å) | Face's largest move (Å) | Counts |
| --- | --- | --- | --- | --- | --- | --- | --- | --- | --- |
| whole | whole | −761.2970 | −736.0702 | −0.470 | C–O 1.16, C–O 1.16 | O–F 2.92, C–F 2.97 | 1.75 | 0.19 | yes |
| whole | whole | −761.2818 | −736.0702 | −0.455 | C–O 1.16, C–O 1.16 | C–F 2.88, O–F 2.88 | 1.68 | 0.20 | yes |
| whole | whole | −761.2805 | −736.0702 | −0.453 | C–O 1.16, C–O 1.16 | C–F 2.76, O–F 2.94 | 1.89 | 0.11 | yes |
| whole | whole | −761.2688 | −736.0702 | −0.442 | C–O 1.16, C–O 1.16 | O–F 2.93, C–F 3.01 | 1.33 | 0.13 | yes |
| whole | whole | −761.2640 | −736.0702 | −0.437 | C–O 1.16, C–O 1.16 | C–F 2.85, O–F 3.01 | 1.55 | 0.23 | yes |
| whole | whole | −761.2598 | −736.0702 | −0.433 | C–O 1.16, C–O 1.16 | C–F 2.75, O–F 2.88 | 1.63 | 0.15 | yes |
| whole | whole | −761.2148 | −736.0702 | −0.388 | C–O 1.16, C–O 1.16 | C–F 2.91, O–F 2.94 | 1.57 | 0.21 | yes |
| whole | whole | −761.2140 | −736.0702 | −0.387 | C–O 1.16, C–O 1.16 | C–F 2.83, O–F 2.91 | 1.78 | 0.15 | yes |
| whole | whole | −761.2078 | −736.0702 | −0.381 | C–O 1.16, C–O 1.16 | O–F 2.90, C–F 3.00 | 1.51 | 0.16 | yes |
| whole | whole | −761.2025 | −736.0702 | −0.375 | C–O 1.16, C–O 1.16 | C–F 2.94, O–F 2.94 | 1.71 | 0.18 | yes |
| whole | whole | −761.2005 | −736.0702 | −0.373 | C–O 1.16, C–O 1.16 | O–F 2.90, C–F 2.99 | 1.81 | 0.21 | yes |
| whole | whole | −761.1739 | −736.0702 | −0.347 | C–O 1.16, C–O 1.16 | C–F 2.79, O–F 3.01 | 2.34 | 0.13 | yes |
| whole | whole | −761.1614 | −736.0702 | −0.334 | C–O 1.16, C–O 1.16 | C–F 2.85, O–F 3.03 | 2.83 | 0.13 | yes |
| whole | whole | −761.1393 | −736.0702 | −0.312 | C–O 1.16, C–O 1.16 | C–F 2.87, O–F 2.94 | 2.66 | 0.13 | yes |

### CO

| Started | Ended | Energy (eV) | E_slab (eV) | Adsorption energy (eV) | Its bonds (Å) | Closest contacts (Å) | Height (Å) | Face's largest move (Å) | Counts |
| --- | --- | --- | --- | --- | --- | --- | --- | --- | --- |
| whole | whole | −752.3883 | −736.0702 | −0.279 | O–C 1.13 | C–F 3.11, O–F 3.14 | 1.86 | 0.14 | yes |
| whole | whole | −752.3859 | −736.0702 | −0.276 | O–C 1.13 | C–F 3.09, O–F 3.12 | 1.89 | 0.14 | yes |
| whole | whole | −752.3663 | −736.0702 | −0.257 | O–C 1.13 | C–F 3.17, O–F 3.28 | 1.76 | 0.15 | yes |
| whole | whole | −752.3606 | −736.0702 | −0.251 | O–C 1.13 | C–F 3.02, O–F 3.10 | 1.96 | 0.10 | yes |
| whole | whole | −752.3392 | −736.0702 | −0.230 | O–C 1.13 | O–F 3.02, C–F 3.18 | 2.08 | 0.11 | yes |
| whole | whole | −752.3359 | −736.0702 | −0.226 | O–C 1.13 | C–F 3.17, O–F 3.35 | 3.21 | 0.09 | yes |
| whole | whole | −752.3253 | −736.0702 | −0.216 | O–C 1.13 | O–F 3.17, C–F 3.49 | 1.56 | 0.11 | yes |
| whole | whole | −752.3221 | −736.0702 | −0.212 | O–C 1.13 | O–F 2.93, C–F 3.08 | 1.86 | 0.18 | yes |
| whole | whole | −752.3195 | −736.0702 | −0.210 | O–C 1.13 | O–F 2.95, C–F 3.01 | 1.94 | 0.18 | yes |
| whole | whole | −752.3186 | −736.0702 | −0.209 | O–C 1.12 | C–F 3.19, O–F 3.31 | 3.02 | 0.12 | yes |
| whole | whole | −752.3180 | −736.0702 | −0.208 | O–C 1.13 | C–F 3.00, O–F 3.05 | 2.05 | 0.10 | yes |
| whole | whole | −752.3057 | −736.0702 | −0.196 | O–C 1.13 | O–F 3.06, C–F 3.28 | 1.47 | 0.12 | yes |
| whole | whole | −752.3054 | −736.0702 | −0.196 | O–C 1.13 | C–F 3.37, O–F 3.79 | 2.82 | 0.18 | yes |
| whole | whole | −752.2911 | −736.0702 | −0.181 | O–C 1.13 | C–F 2.91, O–F 3.03 | 2.28 | 0.15 | yes |

### NH₃

| Started | Ended | Energy (eV) | E_slab (eV) | Adsorption energy (eV) | Its bonds (Å) | Closest contacts (Å) | Height (Å) | Face's largest move (Å) | Counts |
| --- | --- | --- | --- | --- | --- | --- | --- | --- | --- |
| whole | whole | −757.7898 | −736.0702 | −0.943 | N–H 1.02, N–H 1.02, N–H 1.02 | N–Ta 2.31, H–F 2.49 | 0.61 | 0.63 | yes |
| whole | whole | −757.6450 | −736.0702 | −0.798 | N–H 1.01, N–H 1.02, N–H 1.02 | H–F 2.22, N–Ta 2.33 | 0.03 | 0.81 | yes |
| whole | whole | −757.3483 | −736.0702 | −0.501 | N–H 1.01, N–H 1.01, N–H 1.01 | H–F 2.36, N–F 2.90 | 1.31 | 0.28 | yes |
| whole | whole | −757.3440 | −736.0702 | −0.497 | N–H 1.01, N–H 1.01, N–H 1.01 | H–F 2.48, N–F 2.92 | 0.93 | 0.19 | yes |
| whole | whole | −757.2943 | −736.0702 | −0.447 | N–H 1.01, N–H 1.01, N–H 1.01 | H–F 2.19, N–F 3.05 | 1.62 | 0.14 | yes |
| whole | whole | −757.2914 | −736.0702 | −0.444 | N–H 1.01, N–H 1.01, N–H 1.01 | H–F 2.34, N–F 2.94 | 1.64 | 0.23 | yes |
| whole | whole | −757.2911 | −736.0702 | −0.444 | N–H 1.01, N–H 1.01, N–H 1.01 | H–F 2.36, N–F 3.08 | 1.21 | 0.19 | yes |
| whole | whole | −757.2774 | −736.0702 | −0.430 | N–H 1.01, N–H 1.01, N–H 1.01 | H–F 2.37, N–F 3.04 | 1.55 | 0.12 | yes |
| whole | whole | −757.2586 | −736.0702 | −0.412 | N–H 1.01, N–H 1.01, N–H 1.01 | H–F 2.53, N–F 3.25 | 1.82 | 0.12 | yes |
| whole | whole | −757.2290 | −736.0702 | −0.382 | N–H 1.01, N–H 1.01, N–H 1.01 | H–F 2.69, N–F 2.87 | 1.72 | 0.37 | yes |
| whole | whole | −757.1955 | −736.0702 | −0.349 | N–H 1.01, N–H 1.01, N–H 1.01 | H–F 2.31, N–F 3.13 | 2.08 | 0.11 | yes |
| whole | whole | −757.1938 | −736.0702 | −0.347 | N–H 1.01, N–H 1.01, N–H 1.01 | H–F 2.37, N–F 3.04 | 1.78 | 0.11 | yes |
| whole | whole | −757.1372 | −736.0702 | −0.290 | N–H 1.01, N–H 1.01, N–H 1.01 | H–F 2.78, N–F 2.87 | 2.62 | 0.24 | yes |
| whole | whole | −757.1177 | −736.0702 | −0.271 | N–H 1.01, N–H 1.01, N–H 1.01 | H–F 2.57, N–F 3.00 | 2.55 | 0.21 | yes |

For the most strongly bound try, NH₃, E = −757.7898 − (−736.0702) − (−20.7768) = −0.943 eV. The whole search took 17 minutes on a machine with 60 CPU cores.

## Result

| Molecule | PET-MAD (eV) | Closest contacts (Å) |
| --- | --- | --- |
| NH₃ | −0.94 | N–Ta 2.31, H–F 2.49 |
| H₂O | −0.80 | H–F 2.02, O–Ta 2.23 |
| CO₂ | −0.47 | O–F 2.92, C–F 2.97 |
| H₂O, split | −0.35 | H–F 0.93, O–Ta 1.83 |
| CO | −0.28 | C–F 3.11, O–F 3.14 |

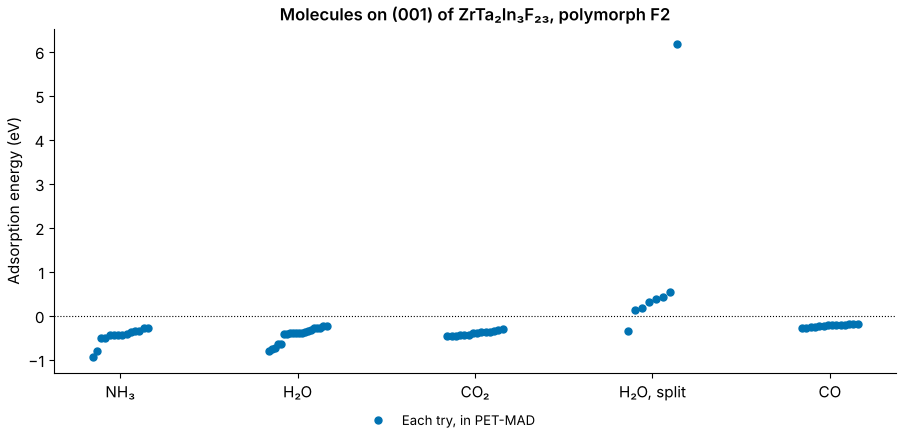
The adsorption energy at the end of each try that counts. Below zero the molecule is bound.

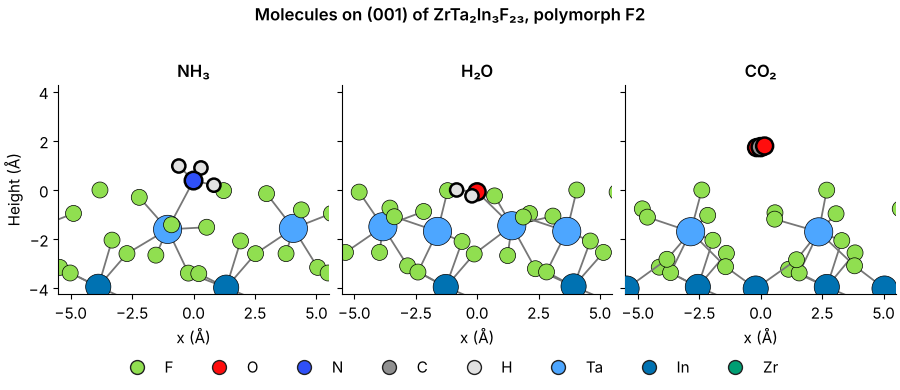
The geometries of the most strongly bound molecules in PET-MAD, seen along y, with a slice of the slab 7.2 Å deep. The molecule's atoms have heavy outlines and are drawn in front, and heights are from the face's outermost atom, which can lie outside the slice.

## Limits

These are static energies at 0 K for one molecule in each cell, with no zero-point energy or entropy. No barrier to splitting was calculated, and a search from random starts can miss the lowest site. Molecules with a spin, such as O₂, were left out, as PET-MAD has none. CO₂ was only started straight, and its lowest try stayed nearly so. Bent and bonded to the face, it might bind far more strongly. Under H₂O, split, an atom of the face moves 2.9 Å. Spin–orbit coupling is left out, though it is strong in Ta. No try has a value in DFT, so these have no error bar.

## Warnings and later runs

These are from the report's output for this calculation, and apply here too.

PET-MAD usually overbinds CO₂. On other faces, DFT bound it more weakly in 95% of 257 checks, by a median of 0.15 eV, or 28%.
